# The Hubbard U and Hund's J: Ba5VSe4N2, polymorph S1

The nominal charges in Ba5VSe4N2 are Ba +2, V +4, Se -2 and N -3.

Semilocal functionals spread the electrons of a partly filled d or f shell too far, because each electron partly repels itself. DFT+U adds a penalty on fractional occupations of that shell, and its strength U has to come from somewhere. Here it is calculated in two ways, in VASP 6.6.1 with r²SCAN.

The structure is polymorph S1. These are its lattice vectors in Å, and its atoms with their fractional coordinates:

```
   0.0000   -6.4182    0.0000
  -6.6571    0.0000    0.0179
   0.8487    0.0000  -16.6414
1 N 0.5361 0.7494 0.8778
2 N 0.7650 0.0058 0.0016
3 N 0.2650 0.9942 0.9984
4 N 0.0361 0.2506 0.1222
5 V 0.5192 0.8635 0.9731
6 V 0.0192 0.1365 0.0269
7 Se 0.0225 0.7285 0.2909
8 Se 0.5242 0.6374 0.0957
9 Se 0.0242 0.3626 0.9043
10 Se 0.5225 0.2715 0.7091
11 Se 0.0224 0.2551 0.4977
12 Se 0.5214 0.2149 0.3141
13 Se 0.5224 0.7449 0.5023
14 Se 0.0214 0.7851 0.6859
15 Ba 0.0223 0.2858 0.6945
16 Ba 0.5224 0.2470 0.5073
17 Ba 0.0224 0.7530 0.4927
18 Ba 0.5223 0.7142 0.3055
19 Ba 0.0243 0.6554 0.0940
20 Ba 0.5243 0.3446 0.9060
21 Ba 0.0205 0.2259 0.2883
22 Ba 0.5060 0.1707 0.1248
23 Ba 0.0060 0.8293 0.8752
24 Ba 0.5205 0.7741 0.7117
```

## The U that matches a hybrid functional

A hybrid functional removes part of the same self-interaction error as a U does, with no parameter for each element. So one way to fix U is to ask at which value r²SCAN+U leaves the same moment on the open shell as HSE06 does. That moment measures how far the shell's electrons are shared with its neighbours. All these runs have the cell of 24 atoms, a 2×2×1 k-mesh and a cutoff of 500 eV, so that they can be compared directly. The U has Dudarev's form, in which it stands for U − J. Every run starts from the orbitals at U = 4 eV, directly or through its neighbours in U, and is restarted if it doesn't settle, sometimes from free atoms. The inputs shown are excerpts, and the cycles shown are the last start's last. HSE06 has PRECFOCK = Fast. In the tables of moments, ion 5 is V, ion 6 is V.

### r²SCAN+U at U = 0 eV

```
DAV:  12    -0.506294187938E+03    0.32437E-04   -0.23295E-04  2504   0.649E-02    0.136E-02
DAV:  13    -0.506294183900E+03    0.40383E-05   -0.21668E-05  1528   0.544E-02
   1 F= -.50629418E+03 E0= -.50629418E+03  d E =-.571924E-19  mag=     2.0000

 magnetization (x)
# of ion       s       p       d       f       tot
    5        0.009   0.011   0.862  -0.001   0.880
    6        0.009   0.011   0.862  -0.001   0.880
```

| Spin | Highest filled level (eV) | Lowest empty level (eV) |
| --- | --- | --- |
| 1 | 4.9198 | 5.3062 |
| 2 | 3.2713 | 5.3652 |

The gap is 5.3062 − (4.9198) = 0.3864 eV.

### r²SCAN+U at U = 2 eV

```
DAV:  15    -0.502820520281E+03   -0.31085E-04   -0.35059E-04  2544   0.865E-02    0.121E-02
DAV:  16    -0.502820538482E+03   -0.18201E-04   -0.76366E-05  1616   0.567E-02
   1 F= -.50282054E+03 E0= -.50282054E+03  d E =-.650949E-42  mag=     2.0000

 magnetization (x)
# of ion       s       p       d       f       tot
    5        0.009   0.011   0.965  -0.001   0.984
    6        0.009   0.011   0.965  -0.001   0.984
```

| Spin | Highest filled level (eV) | Lowest empty level (eV) |
| --- | --- | --- |
| 1 | 4.6686 | 5.2818 |
| 2 | 3.2695 | 5.3727 |

The gap is 5.2818 − (4.6686) = 0.6132 eV.

### r²SCAN+U at U = 4 eV

```
ENCUT = 500
LASPH = True
LMAXMIX = 6
EDIFF = 2.4e-05
ISMEAR = 0
SIGMA = 0.03
ISPIN = 2
LDAU = True
LDAUTYPE = 2
LDAUL = -1 2 -1 -1
LDAUU = 0 4 0 0
LDAUJ = 0 0 0 0
METAGGA = R2SCAN
ISTART = 0
ICHARG = 2
```

```
DAV:  30    -0.499521865699E+03   -0.43439E-04   -0.39578E-04  2360   0.923E-02    0.199E-02
DAV:  31    -0.499521883138E+03   -0.17439E-04   -0.15926E-04  1816   0.687E-02
   1 F= -.49952188E+03 E0= -.49952188E+03  d E =-.428766E-17  mag=     2.0001

 magnetization (x)
# of ion       s       p       d       f       tot
    5        0.009   0.010   1.023  -0.001   1.040
    6        0.009   0.010   1.023  -0.001   1.040
```

| Spin | Highest filled level (eV) | Lowest empty level (eV) |
| --- | --- | --- |
| 1 | 4.2963 | 5.3252 |
| 2 | 3.2963 | 5.3808 |

The gap is 5.3252 − (4.2963) = 1.0289 eV.

### r²SCAN+U at U = 6 eV

```
DAV:  18    -0.496478646423E+03   -0.30711E-04   -0.20826E-04  1784   0.824E-02    0.112E-02
DAV:  19    -0.496478663186E+03   -0.16762E-04   -0.92492E-05  1712   0.702E-02
   1 F= -.49647866E+03 E0= -.49647866E+03  d E =-.525338E-45  mag=     2.0000

 magnetization (x)
# of ion       s       p       d       f       tot
    5        0.008   0.008   1.054  -0.001   1.069
    6        0.008   0.008   1.054  -0.001   1.069
```

| Spin | Highest filled level (eV) | Lowest empty level (eV) |
| --- | --- | --- |
| 1 | 3.9176 | 5.3853 |
| 2 | 3.3334 | 5.3877 |

The gap is 5.3853 − (3.9176) = 1.4677 eV.

### r²SCAN+U at U = 8 eV

```
DAV:  14    -0.493639487191E+03   -0.26344E-04   -0.15408E-04  1968   0.821E-02    0.124E-02
DAV:  15    -0.493639503942E+03   -0.16752E-04   -0.73008E-05  1744   0.704E-02
   1 F= -.49363950E+03 E0= -.49363950E+03  d E =-.578804E-43  mag=     2.0000

 magnetization (x)
# of ion       s       p       d       f       tot
    5        0.008   0.006   1.094  -0.001   1.107
    6        0.008   0.006   1.094  -0.001   1.107
```

| Spin | Highest filled level (eV) | Lowest empty level (eV) |
| --- | --- | --- |
| 1 | 3.6743 | 5.3947 |
| 2 | 3.3544 | 5.3968 |

The gap is 5.3947 − (3.6743) = 1.7204 eV.

### r²SCAN+U at U = 10 eV

```
DAV:  15    -0.490971349032E+03   -0.39503E-04   -0.16998E-04  2264   0.867E-02    0.143E-02
DAV:  16    -0.490971366230E+03   -0.17198E-04   -0.69208E-05  1752   0.692E-02
   1 F= -.49097137E+03 E0= -.49097137E+03  d E =-.334078E-13  mag=     2.0000

 magnetization (x)
# of ion       s       p       d       f       tot
    5        0.007   0.004   1.155  -0.001   1.166
    6        0.007   0.004   1.155  -0.001   1.166
```

| Spin | Highest filled level (eV) | Lowest empty level (eV) |
| --- | --- | --- |
| 1 | 3.5616 | 5.4035 |
| 2 | 3.3638 | 5.4050 |

The gap is 5.4035 − (3.5616) = 1.8419 eV.

### HSE06

```
ENCUT = 500
LASPH = True
LMAXMIX = 6
EDIFF = 9.6e-05
ISMEAR = 0
SIGMA = 0.03
ISPIN = 2
GGA = PE
LHFCALC = True
HFSCREEN = 0.20787
PRECFOCK = Fast
ISTART = 1
ICHARG = 0
```

```
DAV:  13    -0.181057024160E+03   -0.12696E-03   -0.91633E-04  2368   0.123E-01    0.222E-01
DAV:  14    -0.181057120047E+03   -0.95887E-04   -0.73425E-04  2352   0.109E-01
   1 F= -.18105712E+03 E0= -.18105712E+03  d E =-.126285E-37  mag=     2.0000

 magnetization (x)
# of ion       s       p       d       f       tot
    5        0.008   0.011   0.957  -0.001   0.975
    6        0.008   0.011   0.957  -0.001   0.975
```

| Spin | Highest filled level (eV) | Lowest empty level (eV) |
| --- | --- | --- |
| 1 | 4.3533 | 5.4167 |
| 2 | 2.8482 | 5.4802 |

The gap is 5.4167 − (4.3533) = 1.0634 eV.

### Matching

The gap matches HSE06's at U = 4 + 2 × (1.0634 − 1.0289) / (1.4677 − 1.0289) = 4.16 eV. Between those runs, 0.1 eV of gap is worth 0.46 eV of U.

The gap reaches half of HSE06's at U = 0 + 2 × (0.5317 − 0.3864) / (0.6132 − 0.3864) = 1.28 eV. No shell that gets a U is given a lower one, so that the crystal stays clearly an insulator, as it is in HSE06.

V's mean moment is 0.9570 μB in HSE06, and 0.8620 and 0.9650 at U = 0 and 2 eV. So U = 0 + 2 × (0.9570 − 0.8620) / (0.9650 − 0.8620) = 1.84 eV. Atom by atom the same working gives 1.84, 1.84, and those that match have a standard deviation of 0.00 eV. The moment changes by 0.0515 μB per eV there, so its last printed digit is worth 0.02 eV. In quadrature these give ± 0.02 eV, which is numerical only.

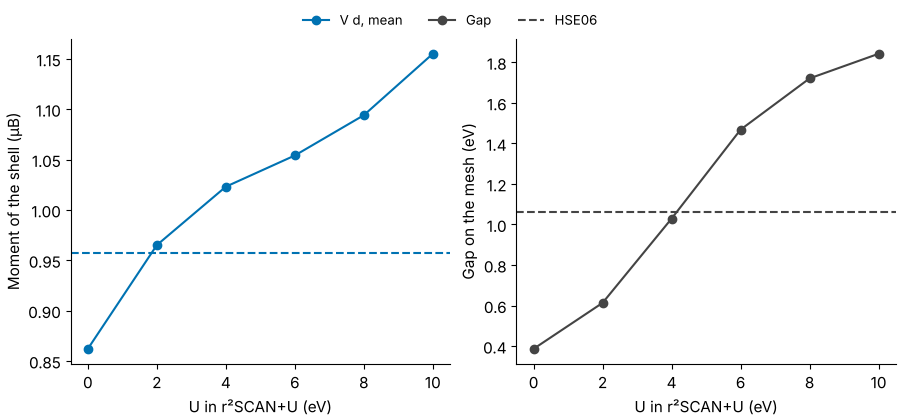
The open shell's moment (left) and the gap (right) in r²SCAN+U against U. The dashed lines are HSE06's values on the same cell and k-mesh.

## Linear response

The exact energy is straight between whole numbers of electrons, and a semilocal functional's is curved. DFT+U assumes that the same should hold for one shell. Linear response measures that curvature. The levels of one atom's shell are lowered by a small amount α, and the shell's electrons N are counted. With the density held the answer is χ₀ = dN/dα, which comes from the orbitals mixing anew, and in a metal also from their refilling. Once the density is self-consistent it is χ, which the electrons' repulsion has made smaller. Then U = 1/χ − 1/χ₀. In VASP the shift is LDAUTYPE = 3, whose LDAUU and LDAUJ lower the two spins' levels. It can't be joined with a U, so the state that answers is plain r²SCAN's. A meta-GGA's potential depends on the kinetic-energy density too, so that is held along with the density. The occupation matrices are held with them, which is why the bare count is read from the table of charges. Only the shifted atom's own answer is inverted, and not the matrix over all sites.

### V (atom 5), in a cell of 24 atoms

The cell is the primitive one, which puts the shifted atom's nearest image 6.42 Å away, and the k-mesh is 3×3×1. The shifted atom is made a species of its own, so these outputs number the ions anew, with it as ion 1. Of the other V, ion 24 lies 3.77 Å from it.

The main lines of the ground state's input and its cycles, both from its last start if it needed several, the shell's occupation matrix for each spin, and the charges and moments:

```
ENCUT = 500
LASPH = True
LMAXMIX = 6
EDIFF = 4.800000000000001e-07
ISMEAR = 0
SIGMA = 0.03
ISPIN = 2
METAGGA = R2SCAN
LDAU = True
LDAUTYPE = 3
LDAUL = 2 -1 -1 -1 2
LDAUU = 0 0 0 0 0
LDAUJ = 0 0 0 0 0
ISTART = 0
ICHARG = 2
```

```
       N       E                     dE             d eps       ncg     rms          rms(c)
DAV:   1     0.264333224132E+04    0.26433E+04   -0.70866E+04  2584   0.150E+03
DAV:   2     0.108949175551E+03   -0.25344E+04   -0.24733E+04  4480   0.855E+02
DAV:   3    -0.493992836512E+03   -0.60294E+03   -0.56581E+03  4704   0.421E+02
DAV:   4    -0.583941180997E+03   -0.89948E+02   -0.88234E+02  4800   0.187E+02
DAV:   5    -0.590716332300E+03   -0.67752E+01   -0.66737E+01  4728   0.639E+01
DAV:   6    -0.591455564458E+03   -0.73923E+00   -0.72676E+00  4672   0.148E+01    0.381E+01
DAV:   7    -0.509035621073E+03    0.82420E+02   -0.76118E+01  4272   0.502E+01    0.177E+01
DAV:   8    -0.507585174927E+03    0.14504E+01   -0.22632E+01  4448   0.207E+01    0.149E+01
DAV:   9    -0.506887174296E+03    0.69800E+00   -0.52293E+00  4496   0.183E+01    0.101E+01
DAV:  10    -0.506716231700E+03    0.17094E+00   -0.54719E+00  4192   0.828E+00    0.465E+00
DAV:  11    -0.506809481771E+03   -0.93250E-01   -0.12168E+00  4368   0.727E+00    0.272E+00
DAV:  12    -0.506800739883E+03    0.87419E-02   -0.41497E-01  4504   0.379E+00    0.121E+00
DAV:  13    -0.506799682657E+03    0.10572E-02   -0.87244E-02  4320   0.152E+00    0.848E-01
DAV:  14    -0.506795705182E+03    0.39775E-02   -0.46791E-02  4112   0.970E-01    0.567E-01
DAV:  15    -0.506794804422E+03    0.90076E-03   -0.16339E-02  4176   0.838E-01    0.257E-01
DAV:  16    -0.506794118568E+03    0.68585E-03   -0.84980E-03  4456   0.454E-01    0.151E-01
DAV:  17    -0.506793793780E+03    0.32479E-03   -0.24270E-03  4216   0.302E-01    0.156E-01
DAV:  18    -0.506793076507E+03    0.71727E-03   -0.13704E-03  4112   0.241E-01    0.102E-01
DAV:  19    -0.506792881318E+03    0.19519E-03   -0.14607E-03  4080   0.188E-01    0.559E-02
DAV:  20    -0.506792889888E+03   -0.85693E-05   -0.61264E-04  4176   0.978E-02    0.435E-02
DAV:  21    -0.506792881191E+03    0.86968E-05   -0.79136E-05  4312   0.516E-02    0.348E-02
DAV:  22    -0.506792856105E+03    0.25086E-04   -0.80800E-05  4128   0.485E-02    0.161E-02
DAV:  23    -0.506792855234E+03    0.87084E-06   -0.52715E-05  4432   0.405E-02    0.152E-02
DAV:  24    -0.506792856844E+03   -0.16100E-05   -0.97870E-06  3512   0.158E-02    0.136E-02
DAV:  25    -0.506792858745E+03   -0.19018E-05   -0.35485E-06  3008   0.115E-02    0.837E-03
DAV:  26    -0.506792861449E+03   -0.27037E-05   -0.33774E-06  3152   0.987E-03    0.272E-03
DAV:  27    -0.506792861638E+03   -0.18906E-06   -0.42999E-07  1920   0.930E-03
   1 F= -.50679286E+03 E0= -.50679286E+03  d E =-.383108E-11  mag=     2.0000
```

```
spin component  1
  0.3685 -0.1035 -0.0086 -0.0028  0.0087
 -0.1035  0.3463  0.0030 -0.0030 -0.0178
 -0.0086  0.0030  0.3390  0.0829 -0.0726
 -0.0028 -0.0030  0.0829  0.2725 -0.0479
  0.0087 -0.0178 -0.0726 -0.0479  0.4080
spin component  2
  0.1542  0.0629 -0.0007 -0.0028  0.0003
  0.0629  0.1472 -0.0105 -0.0055  0.0037
 -0.0007 -0.0105  0.2358  0.0381  0.0433
 -0.0028 -0.0055  0.0381  0.2026  0.0223
  0.0003  0.0037  0.0433  0.0223  0.1274
```

```
 total charge
# of ion       s       p       d       f       tot
    1        2.103   6.098   2.572   0.026  10.799
   24        2.103   6.098   2.572   0.026  10.799

 magnetization (x)
# of ion       s       p       d       f       tot
    1        0.009   0.011   0.861  -0.001   0.880
   24        0.009   0.011   0.861  -0.001   0.880
```

The two traces add to 1.7343 + 0.8672 = 2.6015 d electrons. The table of charges is a slightly different projection, and has 2.572. A run with the density held has this input, and a self-consistent one ICHARG = 1 in place of 11:

```
ENCUT = 500
LASPH = True
LMAXMIX = 6
EDIFF = 4.800000000000001e-07
ISMEAR = 0
SIGMA = 0.03
ISPIN = 2
METAGGA = R2SCAN
LDAU = True
LDAUTYPE = 3
LDAUL = 2 -1 -1 -1 2
LDAUU = 0.1 0.0 0.0 0.0 0.0
LDAUJ = 0.1 0.0 0.0 0.0 0.0
ISTART = 1
ICHARG = 11
```

With the density held, and LDAUU = 0 and LDAUJ = 0, which should give back the ground state:

```
DAV:   5    -0.506792862322E+03   -0.11058E-07   -0.11020E-07  1752   0.405E-03
DAV:   6    -0.506792862331E+03   -0.91222E-08   -0.88037E-08  1712   0.456E-03
   1 F= -.50679286E+03 E0= -.50679286E+03  d E =-.296385E-12  mag=     2.0000

 total charge
# of ion       s       p       d       f       tot
    1        2.103   6.098   2.572   0.026  10.799
   24        2.103   6.098   2.572   0.026  10.799

 magnetization (x)
# of ion       s       p       d       f       tot
    1        0.009   0.011   0.861  -0.001   0.880
   24        0.009   0.011   0.861  -0.001   0.880
```

With the density held, and LDAUU = 0.1 and LDAUJ = 0.1:

```
DAV:   5    -0.507055811217E+03   -0.17798E-06   -0.17773E-06  1920   0.125E-02
DAV:   6    -0.507055811298E+03   -0.81240E-07   -0.81484E-07  1904   0.861E-03
   1 F= -.50705581E+03 E0= -.50705581E+03  d E =-.471687E-14  mag=     2.0000

 total charge
# of ion       s       p       d       f       tot
    1        2.103   6.098   2.627   0.026  10.854
   24        2.103   6.098   2.558   0.026  10.784

 magnetization (x)
# of ion       s       p       d       f       tot
    1        0.009   0.011   0.884  -0.001   0.903
   24        0.009   0.011   0.849  -0.001   0.867
```

With the density held, and LDAUU = -0.1 and LDAUJ = -0.1:

```
DAV:   5    -0.506535519286E+03   -0.19211E-06   -0.19236E-06  1920   0.122E-02
DAV:   6    -0.506535519370E+03   -0.84230E-07   -0.84421E-07  1896   0.888E-03
   1 F= -.50653552E+03 E0= -.50653552E+03  d E =-.224797E-17  mag=     2.0000

 total charge
# of ion       s       p       d       f       tot
    1        2.103   6.099   2.516   0.026  10.744
   24        2.103   6.098   2.585   0.026  10.813

 magnetization (x)
# of ion       s       p       d       f       tot
    1        0.009   0.011   0.838  -0.001   0.856
   24        0.009   0.011   0.873  -0.001   0.892
```

Self-consistent, with LDAUU = 0.1 and LDAUJ = 0.1:

```
DAV:   9    -0.507053480413E+03    0.32436E-06   -0.45990E-07  1896   0.935E-03    0.164E-03
DAV:  10    -0.507053480680E+03   -0.26701E-06   -0.51543E-07  1968   0.756E-03
   1 F= -.50705348E+03 E0= -.50705348E+03  d E =-.173103E-22  mag=     2.0000

spin component  1
  0.3699 -0.1044 -0.0087 -0.0028  0.0086
 -0.1044  0.3483  0.0031 -0.0030 -0.0178
 -0.0087  0.0031  0.3401  0.0830 -0.0730
 -0.0028 -0.0030  0.0830  0.2733 -0.0478
  0.0086 -0.0178 -0.0730 -0.0478  0.4102
spin component  2
  0.1546  0.0631 -0.0007 -0.0028  0.0003
  0.0631  0.1475 -0.0105 -0.0056  0.0037
 -0.0007 -0.0105  0.2364  0.0383  0.0434
 -0.0028 -0.0056  0.0383  0.2032  0.0222
  0.0003  0.0037  0.0434  0.0222  0.1277
```

The traces are 1.7418 + 0.8694 = 2.6112.

Self-consistent, with LDAUU = -0.1 and LDAUJ = -0.1:

```
DAV:   9    -0.506533215063E+03   -0.98986E-07   -0.44315E-07  1896   0.893E-03    0.161E-03
DAV:  10    -0.506533214818E+03    0.24477E-06   -0.46839E-07  1928   0.757E-03
   1 F= -.50653321E+03 E0= -.50653321E+03  d E =-.191874E-22  mag=     2.0000

spin component  1
  0.3670 -0.1025 -0.0086 -0.0028  0.0088
 -0.1025  0.3443  0.0030 -0.0030 -0.0177
 -0.0086  0.0030  0.3379  0.0828 -0.0721
 -0.0028 -0.0030  0.0828  0.2717 -0.0480
  0.0088 -0.0177 -0.0721 -0.0480  0.4059
spin component  2
  0.1538  0.0627 -0.0007 -0.0028  0.0003
  0.0627  0.1469 -0.0105 -0.0055  0.0037
 -0.0007 -0.0105  0.2351  0.0379  0.0432
 -0.0028 -0.0055  0.0379  0.2020  0.0223
  0.0003  0.0037  0.0432  0.0223  0.1271
```

The traces are 1.7268 + 0.8649 = 2.5917.

With the density held, and LDAUU = 0.05 and LDAUJ = 0.05:

```
DAV:   5    -0.506923632797E+03   -0.93594E-07   -0.93464E-07  1888   0.116E-02
DAV:   6    -0.506923632854E+03   -0.57098E-07   -0.57152E-07  1832   0.766E-03
   1 F= -.50692363E+03 E0= -.50692363E+03  d E =-.507197E-13  mag=     2.0000

 total charge
# of ion       s       p       d       f       tot
    1        2.103   6.098   2.599   0.026  10.826
   24        2.103   6.098   2.565   0.026  10.791

 magnetization (x)
# of ion       s       p       d       f       tot
    1        0.009   0.011   0.872  -0.001   0.891
   24        0.009   0.011   0.855  -0.001   0.873
```

With the density held, and LDAUU = -0.05 and LDAUJ = -0.05:

```
DAV:   5    -0.506663492958E+03   -0.95773E-07   -0.95791E-07  1880   0.115E-02
DAV:   6    -0.506663493016E+03   -0.57642E-07   -0.57513E-07  1832   0.764E-03
   1 F= -.50666349E+03 E0= -.50666349E+03  d E =-.365216E-17  mag=     2.0000

 total charge
# of ion       s       p       d       f       tot
    1        2.103   6.098   2.544   0.026  10.771
   24        2.103   6.098   2.579   0.026  10.806

 magnetization (x)
# of ion       s       p       d       f       tot
    1        0.009   0.011   0.849  -0.001   0.868
   24        0.009   0.011   0.867  -0.001   0.886
```

Self-consistent, with LDAUU = 0.05 and LDAUJ = 0.05:

```
DAV:   9    -0.506923049829E+03    0.15110E-06   -0.25127E-07  1872   0.736E-03    0.979E-04
DAV:  10    -0.506923049920E+03   -0.90597E-07   -0.20354E-07  1768   0.519E-03
   1 F= -.50692305E+03 E0= -.50692305E+03  d E =-.425475E-22  mag=     2.0000

spin component  1
  0.3692 -0.1039 -0.0086 -0.0028  0.0086
 -0.1039  0.3473  0.0031 -0.0030 -0.0178
 -0.0086  0.0031  0.3396  0.0830 -0.0728
 -0.0028 -0.0030  0.0830  0.2729 -0.0479
  0.0086 -0.0178 -0.0728 -0.0479  0.4091
spin component  2
  0.1544  0.0630 -0.0007 -0.0028  0.0003
  0.0630  0.1473 -0.0105 -0.0055  0.0037
 -0.0007 -0.0105  0.2361  0.0382  0.0433
 -0.0028 -0.0055  0.0382  0.2029  0.0223
  0.0003  0.0037  0.0433  0.0223  0.1275
```

The traces are 1.7381 + 0.8682 = 2.6063.

Self-consistent, with LDAUU = -0.05 and LDAUJ = -0.05:

```
DAV:   9    -0.506662917241E+03   -0.67566E-07   -0.22939E-07  1784   0.699E-03    0.926E-04
DAV:  10    -0.506662917156E+03    0.84761E-07   -0.19452E-07  1760   0.518E-03
   1 F= -.50666292E+03 E0= -.50666292E+03  d E =-.556996E-22  mag=     2.0000

spin component  1
  0.3677 -0.1030 -0.0086 -0.0028  0.0087
 -0.1030  0.3453  0.0030 -0.0030 -0.0177
 -0.0086  0.0030  0.3385  0.0829 -0.0723
 -0.0028 -0.0030  0.0829  0.2721 -0.0480
  0.0087 -0.0177 -0.0723 -0.0480  0.4070
spin component  2
  0.1540  0.0628 -0.0007 -0.0028  0.0003
  0.0628  0.1471 -0.0105 -0.0055  0.0037
 -0.0007 -0.0105  0.2355  0.0380  0.0432
 -0.0028 -0.0055  0.0380  0.2023  0.0223
  0.0003  0.0037  0.0432  0.0223  0.1272
```

The traces are 1.7306 + 0.8661 = 2.5967.

With the density held, and LDAUU = 0.1 and LDAUJ = -0.1:

```
DAV:   5    -0.506882372072E+03   -0.17920E-06   -0.17935E-06  1920   0.125E-02
DAV:   6    -0.506882372155E+03   -0.82620E-07   -0.82355E-07  1904   0.885E-03
   1 F= -.50688237E+03 E0= -.50688237E+03  d E =-.634916E-16  mag=     2.0000

 total charge
# of ion       s       p       d       f       tot
    1        2.103   6.098   2.595   0.026  10.822
   24        2.103   6.098   2.559   0.026  10.786

 magnetization (x)
# of ion       s       p       d       f       tot
    1        0.009   0.010   0.916  -0.001   0.935
   24        0.008   0.011   0.847  -0.001   0.865
```

With the density held, and LDAUU = -0.1 and LDAUJ = 0.1:

```
DAV:   5    -0.506708958431E+03   -0.19084E-06   -0.19074E-06  1920   0.122E-02
DAV:   6    -0.506708958514E+03   -0.83508E-07   -0.83549E-07  1896   0.863E-03
   1 F= -.50670896E+03 E0= -.50670896E+03  d E =-.181260E-19  mag=     2.0000

 total charge
# of ion       s       p       d       f       tot
    1        2.103   6.098   2.549   0.026  10.776
   24        2.103   6.098   2.584   0.026  10.811

 magnetization (x)
# of ion       s       p       d       f       tot
    1        0.009   0.011   0.805  -0.001   0.825
   24        0.009   0.011   0.875  -0.001   0.894
```

Self-consistent, with LDAUU = 0.1 and LDAUJ = -0.1:

```
DAV:   9    -0.506883749793E+03   -0.43348E-06   -0.36123E-06  3032   0.129E-02    0.347E-03
DAV:  10    -0.506883749663E+03    0.13017E-06   -0.68702E-07  2176   0.831E-03
   1 F= -.50688375E+03 E0= -.50688375E+03  d E =-.115030E-12  mag=     2.0000

spin component  1
  0.3770 -0.1078 -0.0086 -0.0027  0.0081
 -0.1078  0.3568  0.0032 -0.0032 -0.0178
 -0.0086  0.0032  0.3463  0.0833 -0.0749
 -0.0027 -0.0032  0.0833  0.2791 -0.0479
  0.0081 -0.0178 -0.0749 -0.0479  0.4190
spin component  2
  0.1477  0.0615 -0.0008 -0.0028  0.0005
  0.0615  0.1404 -0.0103 -0.0055  0.0035
 -0.0008 -0.0103  0.2266  0.0379  0.0430
 -0.0028 -0.0055  0.0379  0.1933  0.0218
  0.0005  0.0035  0.0430  0.0218  0.1207
```

The traces are 1.7782 + 0.8287 = 2.6069.

Self-consistent, with LDAUU = -0.1 and LDAUJ = 0.1:

```
DAV:   9    -0.506710519385E+03   -0.79308E-06   -0.50678E-06  3192   0.136E-02    0.389E-03
DAV:  10    -0.506710519369E+03    0.16338E-07   -0.90195E-07  2320   0.912E-03
   1 F= -.50671052E+03 E0= -.50671052E+03  d E =-.834454E-18  mag=     2.0000

spin component  1
  0.3594 -0.0987 -0.0086 -0.0029  0.0092
 -0.0987  0.3351  0.0028 -0.0029 -0.0176
 -0.0086  0.0028  0.3314  0.0824 -0.0699
 -0.0029 -0.0029  0.0824  0.2656 -0.0478
  0.0092 -0.0176 -0.0699 -0.0478  0.3963
spin component  2
  0.1612  0.0642 -0.0005 -0.0028  0.0001
  0.0642  0.1545 -0.0107 -0.0056  0.0039
 -0.0005 -0.0107  0.2455  0.0382  0.0434
 -0.0028 -0.0056  0.0382  0.2125  0.0226
  0.0001  0.0039  0.0434  0.0226  0.1348
```

The traces are 1.6878 + 0.9085 = 2.5963.

For shifts of ±0.1 eV, χ₀ = (2.627 − 2.516) / 0.2 = 0.55500 and χ = (2.6112 − 2.5917) / 0.2 = 0.09750 electrons per eV. So U = 1/χ − 1/χ₀ = 10.26 − 1.80 = 8.45 eV, which the rounding of the printed numbers leaves uncertain by 0.07.

The energy falls by Nα + χα²/2, so the last cycles' energies give the same quantities by another road: χ₀ = (2 × (-506.7928623) − (-507.0558113) − (-506.5355194)) / 0.1² = 0.56060, and χ = (2 × (-506.7928616) − (-507.0534807) − (-506.5332148)) / 0.1² = 0.09722. From these U = 8.50 eV.

For shifts of ±0.05 eV, χ₀ = (2.599 − 2.544) / 0.1 = 0.55000 and χ = (2.6063 − 2.5967) / 0.1 = 0.09600 electrons per eV. So U = 1/χ − 1/χ₀ = 10.42 − 1.82 = 8.60 eV, which the rounding of the printed numbers leaves uncertain by 0.14.

The energy falls by Nα + χα²/2, so the last cycles' energies give the same quantities by another road: χ₀ = (2 × (-506.7928623) − (-506.9236329) − (-506.6634930)) / 0.05² = 0.56048, and χ = (2 × (-506.7928616) − (-506.9230499) − (-506.6629172)) / 0.05² = 0.09752. From these U = 8.47 eV.

For Hund's J the two spins are counted apart. With the density held they are half the sum and half the difference of the charge and the moment.

| Run | Lowering of ↑ (eV) | Of ↓ (eV) | ↑ electrons | ↓ electrons |
| --- | --- | --- | --- | --- |
| bare | 0.1 | 0.1 | 1.7555 | 0.8715 |
| bare | -0.1 | -0.1 | 1.6770 | 0.8390 |
| bare | 0.1 | -0.1 | 1.7555 | 0.8395 |
| bare | -0.1 | 0.1 | 1.6770 | 0.8720 |
| screened | 0.1 | 0.1 | 1.7418 | 0.8694 |
| screened | -0.1 | -0.1 | 1.7268 | 0.8649 |
| screened | 0.1 | -0.1 | 1.7782 | 0.8287 |
| screened | -0.1 | 0.1 | 1.6878 | 0.9085 |

Half the sum of the two kinds of shift's slopes is the answer to ↑ alone, and half their difference that to ↓ alone. With a row for each spin that answers and a column for each that is shifted, χ₀ = [[0.3925, 0.0000], [0.0000, 0.1625]] and χ = [[0.2635, -0.1885], [-0.1883, 0.2107]]. Then f = χ⁻¹ − χ₀⁻¹ = [[7.96, 9.40], [9.39, 6.99]] eV, and J = (f↑↓ + f↓↑ − f↑↑ − f↓↓) / 4 = 0.96 eV. With no numerical error f↑↓ and f↓↑ would be equal. That formula weighs the two spins equally. Under opposite shifts they really change by a = 0.4520 and b = -0.3990 per eV, and with those weights J = −((f↑↑ − f↓↑)a + (f↑↓ − f↓↓)b) / (2(a − b)) = 0.94 eV. The latter is the one quoted, and moving the printed numbers at random by their rounding moves it by 0.011 eV.

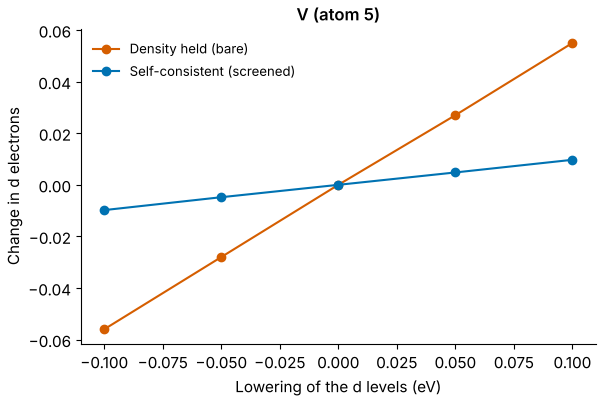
The electrons that one atom's shell gains as its levels are lowered, in the cell of 24 atoms. U is the inverse slope of the screened line less that of the bare one.

### Results of the linear response

V (atom 5) has U = 8.45 eV in the cell of 24 atoms, from the counts. Its errors are 0.07 eV from the printed digits, 0.05 eV from the difference between counts and energies, 0.03 eV from halving the shift (by the energies), or 0.09 eV in quadrature. Its J is 0.94 ± 0.02 eV, with 0.01 from the printed digits, 0.02 from the weighting of the spins.

## The U that is adopted

All of this crystal's polymorphs share one U for each element, so that their results can be compared. It was fixed on polymorph S1, and is rounded to 0.1 eV. V takes the U that matches HSE06's moment, since a d shell's sharing of electrons with its neighbours sets bond lengths and magnetic couplings.

| Element | U (eV) | Fixed by |
| --- | --- | --- |
| V | 1.8 | HSE06's moment |

## Wall times of this state's scan and responses

```
VASP, r²SCAN+U at U = 4 eV, begun from free atoms: 24 atoms, 2×2×1 k-mesh, 236 s with any restarts, on 16 CPU cores (AMD EPYC)
VASP, r²SCAN+U at U = 2 eV, begun from another U's orbitals: 24 atoms, 2×2×1 k-mesh, 94 s with any restarts, on 16 CPU cores (AMD EPYC)
VASP, r²SCAN+U at U = 0 eV, begun from another U's orbitals: 24 atoms, 2×2×1 k-mesh, 70 s with any restarts, on 16 CPU cores (AMD EPYC)
VASP, r²SCAN+U at U = 6 eV, begun from another U's orbitals: 24 atoms, 2×2×1 k-mesh, 103 s with any restarts, on 16 CPU cores (AMD EPYC)
VASP, r²SCAN+U at U = 8 eV, begun from another U's orbitals: 24 atoms, 2×2×1 k-mesh, 90 s with any restarts, on 16 CPU cores (AMD EPYC)
VASP, r²SCAN+U at U = 10 eV, begun from another U's orbitals: 24 atoms, 2×2×1 k-mesh, 101 s with any restarts, on 16 CPU cores (AMD EPYC)
VASP, HSE06, begun from r²SCAN+U's orbitals: 24 atoms, 2×2×1 k-mesh, 910 s with any restarts, on 16 CPU cores (AMD EPYC)
VASP, r²SCAN's ground state, from free atoms: 24 atoms, 3×3×1 k-mesh, 496 s with any restarts, on 16 CPU cores (AMD EPYC)
VASP, r²SCAN, with the density held, after a shift of 0 eV on atom 5: 24 atoms, 3×3×1 k-mesh, 75 s with any restarts, on 16 CPU cores (AMD EPYC)
VASP, r²SCAN, with the density held, after a shift of 0.1 eV on atom 5: 24 atoms, 3×3×1 k-mesh, 73 s with any restarts, on 16 CPU cores (AMD EPYC)
VASP, r²SCAN, with the density held, after a shift of -0.1 eV on atom 5: 24 atoms, 3×3×1 k-mesh, 62 s with any restarts, on 16 CPU cores (AMD EPYC)
VASP, r²SCAN, self-consistent, after a shift of 0.1 eV on atom 5: 24 atoms, 3×3×1 k-mesh, 134 s with any restarts, on 16 CPU cores (AMD EPYC)
VASP, r²SCAN, self-consistent, after a shift of -0.1 eV on atom 5: 24 atoms, 3×3×1 k-mesh, 204 s with any restarts, on 16 CPU cores (AMD EPYC)
VASP, r²SCAN, with the density held, after a shift of 0.05 eV on atom 5: 24 atoms, 3×3×1 k-mesh, 96 s with any restarts, on 16 CPU cores (AMD EPYC)
VASP, r²SCAN, with the density held, after a shift of -0.05 eV on atom 5: 24 atoms, 3×3×1 k-mesh, 101 s with any restarts, on 16 CPU cores (AMD EPYC)
VASP, r²SCAN, self-consistent, after a shift of 0.05 eV on atom 5: 24 atoms, 3×3×1 k-mesh, 156 s with any restarts, on 16 CPU cores (AMD EPYC)
VASP, r²SCAN, self-consistent, after a shift of -0.05 eV on atom 5: 24 atoms, 3×3×1 k-mesh, 186 s with any restarts, on 16 CPU cores (AMD EPYC)
VASP, r²SCAN, with the density held, after opposite shifts of 0.1 eV on atom 5: 24 atoms, 3×3×1 k-mesh, 106 s with any restarts, on 16 CPU cores (AMD EPYC)
VASP, r²SCAN, with the density held, after opposite shifts of -0.1 eV on atom 5: 24 atoms, 3×3×1 k-mesh, 96 s with any restarts, on 16 CPU cores (AMD EPYC)
VASP, r²SCAN, self-consistent, after opposite shifts of 0.1 eV on atom 5: 24 atoms, 3×3×1 k-mesh, 203 s with any restarts, on 16 CPU cores (AMD EPYC)
VASP, r²SCAN, self-consistent, after opposite shifts of -0.1 eV on atom 5: 24 atoms, 3×3×1 k-mesh, 210 s with any restarts, on 16 CPU cores (AMD EPYC)
```

## Limits

The open shells' moments start parallel. That need not be the lowest spin order, so gaps in another order or on another k-mesh will differ. There is no spin–orbit coupling, and the atoms are held where r²SCAN+rVV10 put them. The runs leave out rVV10. A U belongs to the projectors on which it acts, here those of VASP's V_sv_GW, and doesn't carry over to another code or another PAW file. Only the atoms named were shifted. Any other kind of site may answer differently, which the errors leave out. A matched U is a fit to HSE06, and the linear response's is a curvature of r²SCAN's energy, so the two need not agree, and neither's error covers their difference. The response is from one cell only, whose size is untested, for V (atom 5).
